# Raman spectrum: FrMnCl3, polymorph S46

The nominal charges in FrMnCl3 are Fr +1, Mn +2 and Cl -1.

## The Raman tensors

A vibration scatters light if it changes the polarisability. The modes are from r²SCAN+rVV10 with a Hubbard U of 2.74 eV on Mn. Each allowed mode was frozen in, by 0.03 Å for the atom that moves most and in both senses, and ε∞ was calculated for both in HSE06, in our DFT code, on a mesh of 3×3×3 k-points. The slope of the polarisability is V/4π times that of ε∞, and was averaged over the symmetry. This took the place of third-order perturbation theory, which was used only without spin.

The log of the vibrations tells of the spins and the U.

Our DFT code returned these values of ε∞, as xx, yy, zz, yz, xz and xy, with the normal coordinate Q in Å √amu:

| cm⁻¹ | Symmetry | Q | At +Q | At −Q |
| --- | --- | --- | --- | --- |
| 43.4 | E2g | 0.6427 | 2.882742 2.877217 3.043250 0.000000 0.000000 0.001673 | 2.877244 2.882715 3.043250 0.000000 0.000000 -0.001727 |
| 43.4 | E2g | 0.6427 | 2.881665 2.878293 3.043250 0.000000 0.000000 -0.002722 | 2.878267 2.881693 3.043249 0.000000 0.000000 0.002776 |
| 122.3 | E1g | 0.3350 | 2.880008 2.880017 3.043212 0.002529 0.001936 0.000015 | 2.880008 2.880017 3.043212 -0.002529 -0.001936 0.000015 |
| 122.3 | E1g | 0.3120 | 2.880017 2.880010 3.043213 0.001803 -0.002355 -0.000013 | 2.880017 2.880010 3.043213 -0.001803 0.002355 -0.000013 |
| 130.1 | E2g | 0.3638 | 2.881730 2.878548 3.043240 0.000000 0.000000 0.004906 | 2.878606 2.881672 3.043239 0.000000 0.000000 -0.004864 |
| 130.1 | E2g | 0.3570 | 2.875313 2.884957 3.043239 0.000000 0.000000 0.001513 | 2.884901 2.875369 3.043238 0.000000 0.000000 -0.001553 |
| 179.8 | E2g | 0.3458 | 2.875728 2.884606 3.043546 0.000000 0.000000 -0.006819 | 2.884511 2.875807 3.043535 0.000000 0.000000 0.006620 |
| 179.8 | E2g | 0.3754 | 2.887534 2.872842 3.043598 0.000000 0.000000 -0.004654 | 2.872946 2.887433 3.043600 0.000000 0.000000 0.004889 |
| 252.4 | A1g | 0.4375 | 2.860269 2.860269 3.040417 0.000000 0.000000 0.000000 | 2.901691 2.901691 3.047893 0.000000 0.000000 0.000000 |

So the Raman tensors, in Å²/√amu, are as follows, with one for each partner of a degenerate mode.

| cm⁻¹ | Symmetry | xx | yy | zz | yz | xz | xy |
| --- | --- | --- | --- | --- | --- | --- | --- |
| 43.4 | E2g | 0.098 | -0.098 | 0.000 | 0.000 | 0.000 | 0.061 |
| 43.4 | E2g | 0.061 | -0.061 | 0.000 | 0.000 | 0.000 | -0.098 |
| 122.3 | E1g | 0.000 | 0.000 | 0.000 | 0.173 | 0.132 | 0.000 |
| 122.3 | E1g | 0.000 | 0.000 | 0.000 | 0.132 | -0.173 | 0.000 |
| 130.1 | E2g | 0.098 | -0.098 | 0.000 | 0.000 | 0.000 | 0.308 |
| 130.1 | E2g | -0.308 | 0.308 | 0.000 | 0.000 | 0.000 | 0.098 |
| 179.8 | E2g | -0.291 | 0.291 | 0.000 | 0.000 | 0.000 | -0.445 |
| 179.8 | E2g | 0.445 | -0.445 | 0.000 | 0.000 | 0.000 | -0.291 |
| 252.4 | A1g | -1.084 | -1.084 | -0.196 | 0.000 | 0.000 | 0.000 |

## The lines of a powder

A powder sees only a tensor's mean a and its anisotropy γ, summed in squares over any partners. The activity, here for each primitive cell, is 45a² + 7γ², and the depolarisation ratio is 3γ²/(45a² + 4γ²), which is 0.75 unless the mode keeps the whole symmetry. For the strongest line, at 252 cm⁻¹ (A1g), a² = 0.6210 and γ² = 0.7895 Å⁴/amu, so 45a² + 7γ² = 33.47. A line's area is the activity times (ν₀ − ν)⁴ (n + 1)/ν, where ν₀ is the laser's 18,797 cm⁻¹ and n is the mode's occupation, here 0.425 at 300 K. As the share of the light that is sent straight back, this line's is 45.3 × 10⁻⁹ per cm and steradian.

| cm⁻¹ | Symmetry | a² | γ² | Activity (Å⁴/amu) | Depolarisation | Area (strongest = 100) | Kinetic energy and motion |
| --- | --- | --- | --- | --- | --- | --- | --- |
| 43.4 | E2g | 0 | 0.0796 | 0.557 | 0.75 | 37.9 | Fr 97% |
| 122.3 | E1g | 0 | 0.284 | 1.99 | 0.75 | 20.0 | Cl 100% |
| 130.1 | E2g | 0 | 0.626 | 4.38 | 0.75 | 39.4 | Cl 97% |
| 179.8 | E2g | 0 | 1.70 | 11.9 | 0.75 | 61.5 | Cl 100%; stretches Mn–Cl |
| 252.4 | A1g | 0.621 | 0.789 | 33.5 | 0.08 | 100.0 | Cl 100%; stretches Mn–Cl |

The Raman tensors are static ones, which hold for a laser well below the crystal's electronic transitions. The laser's 2.33 eV is 2.62 eV below the smallest calculated gap. A band gap doesn't give the energies of any transitions within the d shell of Mn, which can lie below it. One near the laser's energy could change the lines' strengths.

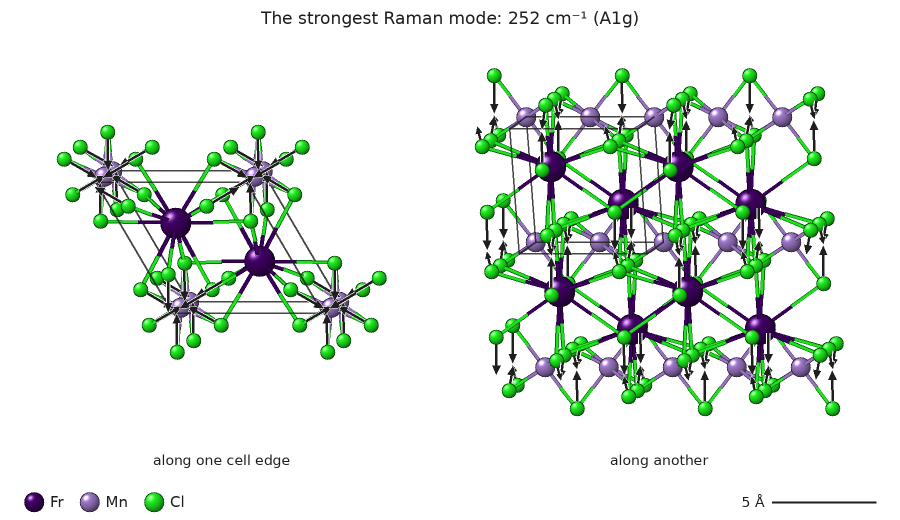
The strongest Raman mode of polymorph S46 of FrMnCl3, at 252 cm⁻¹ (A1g). Its kinetic energy and motion: Cl 100%; stretches Mn–Cl. The arrows give the atoms' displacements, much enlarged and seen along two edges of the cell. Those under 15% of the largest are left out.

With each line a Lorentzian of 6 cm⁻¹, an assumed width, the spectrum's peaks are as follows, in % of the tallest.

| cm⁻¹ | Height |
| --- | --- |
| 43 | 38.0 |
| 122 | 25.4 |
| 130 | 42.2 |
| 180 | 61.8 |
| 252 | 100.0 |

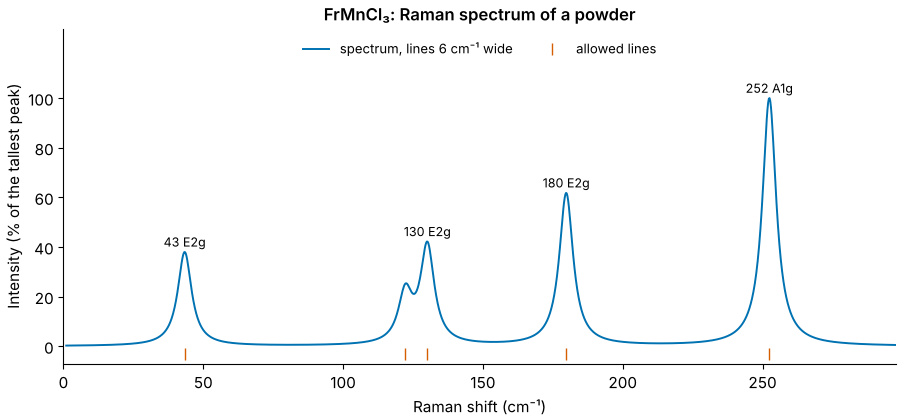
The Stokes Raman spectrum of a powder of polymorph S46 of FrMnCl3, for a laser at 532 nm and 300 K, with resonance left out, with an assumed width of 6 cm⁻¹. The ticks mark every real line that symmetry allows.

## Error bars

Strong modes were repeated from a mesh of 4×4×4, which returned:

| cm⁻¹ | Symmetry | Q | At +Q | At −Q |
| --- | --- | --- | --- | --- |
| 252.4 | A1g | 0.4375 | 2.862351 2.862351 3.043034 0.000000 0.000000 0.000000 | 2.903962 2.903962 3.050427 0.000000 0.000000 0.000000 |
| 179.8 | E2g | 0.3458 | 2.877884 2.886785 3.046111 0.000000 0.000000 -0.006836 | 2.886689 2.877965 3.046100 0.000000 0.000000 0.006635 |

For the mode at 252 cm⁻¹ (A1g), the tensor above, which is averaged over the symmetry, has a summed square of 2.389 Å⁴/amu. Times (8πQ/V)², with V = 287.82 Å³, that is 0.003487 for the change in ε∞. The repeat gives 0.003518, which differs by 1%, rounded up. For the mode at 180 cm⁻¹ (E2g), the tensor above, which is averaged over the symmetry, has a summed square of 0.5656 Å⁴/amu. Times (8πQ/V)², with V = 287.82 Å³, that is 0.0005158 for the change in ε∞. The repeat gives 0.0005183, which differs by 1%, rounded up. The areas are uncertain by about as much.

The error bars are numerical, and rounded up. They leave out the functional's own error, which is usually the larger, and all effects of temperature.

```
Our DFT code, HSE06 with spin, ε∞ of a frozen mode: 10 atoms (P6_3/mmc at rest), 3×3×3 k-points, 500 eV, 108 s (median of 18 runs) on one NVIDIA H100 GPU
Our DFT code, HSE06 with spin, ε∞ of a frozen mode, from a finer mesh: 10 atoms (P6_3/mmc at rest), 4×4×4 k-points, 500 eV, 3.6 min (median of 4 runs) on one NVIDIA H100 GPU
```

## Limits

The polarisability is the static one. Widths are assumed, and overtones and longitudinal lines are left out.
